# Fermi surface and conduction: V3Sn5ClO12, polymorph F1

The bands are VASP's, in r²SCAN, with a Hubbard U where the polymorph has one.

The nominal charges in V3Sn5ClO12 are V +5, Sn +2, Cl -1 and O -2.

## Fermi surface and conduction of V3Sn5ClO12 (F1)

The values are those of state F1-21, which stands for 7% of the polymorph at 300 K. The other orderings are left out.

The cell, in Å, is the one relaxed in r²SCAN+rVV10, with 63 atoms. Tensors are in its Cartesian frame.

```
    8.5224     0.0000     0.0000
    3.4128     7.8093     0.0000
    3.8378     2.5059    12.3484
```

The density was found in r²SCAN+U, in VASP, with plane waves to 500 eV on a 4×4×3 mesh. 9 atoms start with a moment (parallel, as in the lowest of the calculated orders that fit this cell, though those were compared in another arrangement of the atoms), and on the density's mesh the cell ends with 15.87 μB. The moments are kept fully ordered at every temperature. U − J is 2.7 eV on V, as fixed by matching HSE06's moment in this compound. The levels were then calculated on a 6×6×4 mesh, at 76 distinct points, and BoltzTraP2's Fourier series carried them to a 63×63×45 one. All that took 16653 s on 60 CPUs (Intel Xeon). These are the levels of the 8 bands that come nearest to the Fermi level, in eV from VASP's value of it, at the 76 points where one is nearest.

| k | Band 286↑ | Band 287↑ | Band 288↑ | Band 289↑ | Band 290↑ | Band 291↑ | Band 274↓ | Band 275↓ |
| --- | --- | --- | --- | --- | --- | --- | --- | --- |
| (0.167, 0.5, 0.25) | −0.646 | −0.547 | −0.500 | −0.351 | −0.297 | −0.147 | −0.469 | −0.302 |
| (0, 0.333, 0) | −0.619 | −0.549 | −0.508 | −0.387 | −0.266 | −0.149 | −0.488 | −0.268 |
| (−0.167, 0.167, 0) | −0.608 | −0.554 | −0.480 | −0.410 | −0.264 | −0.150 | −0.463 | −0.279 |
| (0.333, −0.333, 0.25) | −0.657 | −0.563 | −0.502 | −0.326 | −0.294 | −0.151 | −0.498 | −0.287 |
| (0.167, 0.5, 0) | −0.642 | −0.564 | −0.508 | −0.353 | −0.268 | −0.153 | −0.524 | −0.256 |
| (0, 0.333, 0.25) | −0.622 | −0.537 | −0.486 | −0.385 | −0.286 | −0.154 | −0.448 | −0.310 |
| (0.333, 0, 0) | −0.625 | −0.570 | −0.466 | −0.382 | −0.271 | −0.159 | −0.488 | −0.266 |
| (−0.333, 0.333, 0) | −0.654 | −0.574 | −0.495 | −0.330 | −0.276 | −0.159 | −0.537 | −0.252 |
| (0.5, 0.167, 0) | −0.643 | −0.576 | −0.477 | −0.338 | −0.281 | −0.164 | −0.523 | −0.254 |
| (0.5, −0.167, 0.25) | −0.640 | −0.572 | −0.487 | −0.314 | −0.299 | −0.165 | −0.509 | −0.277 |
| (−0.333, 0.333, 0.5) | −0.661 | −0.562 | −0.479 | −0.347 | −0.283 | −0.165 | −0.431 | −0.348 |
| (0.167, 0.5, 0.5) | −0.643 | −0.543 | −0.475 | −0.362 | −0.290 | −0.167 | −0.441 | −0.340 |
| (−0.167, 0.167, 0.25) | −0.620 | −0.559 | −0.458 | −0.399 | −0.274 | −0.169 | −0.470 | −0.291 |
| (0.167, −0.167, 0.25) | −0.617 | −0.553 | −0.479 | −0.384 | −0.260 | −0.174 | −0.465 | −0.292 |
| (−0.333, 0.333, 0.25) | −0.657 | −0.569 | −0.478 | −0.346 | −0.266 | −0.175 | −0.498 | −0.287 |
| (−0.167, 0.5, 0.25) | −0.639 | −0.557 | −0.488 | −0.359 | −0.263 | −0.175 | −0.510 | −0.279 |
| (0.333, 0, 0.25) | −0.625 | −0.559 | −0.481 | −0.366 | −0.259 | −0.176 | −0.442 | −0.309 |
| (−0.333, 0, 0.25) | −0.626 | −0.575 | −0.461 | −0.360 | −0.278 | −0.176 | −0.500 | −0.275 |
| (0, −0.333, 0.25) | −0.627 | −0.550 | −0.489 | −0.377 | −0.263 | −0.176 | −0.499 | −0.278 |
| (0.5, 0.167, 0.5) | −0.643 | −0.569 | −0.485 | −0.328 | −0.278 | −0.176 | −0.438 | −0.337 |
| (0.5, 0.167, 0.25) | −0.645 | −0.572 | −0.476 | −0.346 | −0.264 | −0.178 | −0.466 | −0.300 |
| (0, 0.333, 0.5) | −0.630 | −0.539 | −0.466 | −0.372 | −0.289 | −0.179 | −0.459 | −0.318 |
| (0.333, 0, 0.5) | −0.627 | −0.567 | −0.475 | −0.328 | −0.282 | −0.192 | −0.456 | −0.316 |
| (−0.167, 0.167, 0.5) | −0.627 | −0.559 | −0.459 | −0.358 | −0.284 | −0.193 | −0.469 | −0.306 |
| (0, 0.5, 0) | −0.742 | −0.665 | −0.598 | −0.511 | −0.382 | −0.195 | −0.961 | −0.755 |
| (−0.167, 0.333, 0) | −0.752 | −0.673 | −0.581 | −0.516 | −0.378 | −0.199 | −0.915 | −0.777 |
| (0.5, 0.5, 0) | −0.618 | −0.550 | −0.431 | −0.200 | 0.639 | 0.829 | 1.204 | 1.242 |
| (0, 0.5, 0.25) | −0.736 | −0.659 | −0.602 | −0.511 | −0.389 | −0.200 | −0.922 | −0.802 |
| (0.167, −0.333, 0.25) | −0.736 | −0.670 | −0.584 | −0.521 | −0.378 | −0.201 | −0.968 | −0.787 |
| (0.5, 0.5, 0.25) | −0.619 | −0.554 | −0.431 | −0.202 | 0.644 | 0.827 | 1.206 | 1.240 |
| (0, 0.5, 0.5) | −0.715 | −0.648 | −0.605 | −0.509 | −0.399 | −0.204 | −0.937 | −0.846 |
| (0.5, 0.5, 0.5) | −0.623 | −0.557 | −0.431 | −0.204 | 0.648 | 0.825 | 1.208 | 1.237 |
| (0.333, 0.333, 0) | −0.617 | −0.549 | −0.435 | −0.206 | 0.636 | 0.827 | 1.182 | 1.220 |
| (−0.167, 0.333, 0.25) | −0.728 | −0.672 | −0.584 | −0.505 | −0.393 | −0.206 | −0.917 | −0.814 |
| (0.333, 0.5, 0) | −0.622 | −0.551 | −0.432 | −0.207 | 0.313 | 0.486 | 0.280 | 0.488 |
| (−0.167, 0.333, 0.5) | −0.716 | −0.665 | −0.591 | −0.510 | −0.394 | −0.207 | −0.937 | −0.837 |
| (0.333, −0.167, 0.25) | −0.738 | −0.680 | −0.575 | −0.498 | −0.376 | −0.208 | −0.923 | −0.805 |
| (−0.333, 0.167, 0) | −0.744 | −0.674 | −0.578 | −0.490 | −0.389 | −0.209 | −0.910 | −0.781 |
| (0.333, 0.333, 0.25) | −0.623 | −0.551 | −0.434 | −0.209 | 0.642 | 0.826 | 1.183 | 1.217 |
| (−0.333, 0.5, 0.25) | −0.624 | −0.548 | −0.432 | −0.209 | 0.326 | 0.467 | 0.300 | 0.465 |
| (−0.333, −0.333, 0.25) | −0.620 | −0.543 | −0.434 | −0.209 | 0.636 | 0.827 | 1.200 | 1.248 |
| (0.5, 0.333, 0) | −0.618 | −0.549 | −0.434 | −0.210 | 0.314 | 0.490 | 0.280 | 0.488 |
| (0.333, 0.333, 0.5) | −0.626 | −0.545 | −0.433 | −0.211 | 0.642 | 0.826 | 1.200 | 1.241 |
| (0.5, 0.333, 0.25) | −0.619 | −0.554 | −0.432 | −0.212 | 0.319 | 0.487 | 0.303 | 0.475 |
| (0.333, 0.5, 0.25) | −0.627 | −0.554 | −0.432 | −0.212 | 0.321 | 0.484 | 0.300 | 0.476 |
| (0.5, −0.333, 0.25) | −0.621 | −0.550 | −0.433 | −0.213 | 0.330 | 0.474 | 0.300 | 0.466 |
| (−0.333, 0.167, 0.5) | −0.730 | −0.676 | −0.578 | −0.486 | −0.387 | −0.214 | −0.938 | −0.828 |
| (0.5, 0.333, 0.5) | −0.623 | −0.556 | −0.432 | −0.214 | 0.336 | 0.472 | 0.329 | 0.447 |
| (0.333, 0.5, 0.5) | −0.629 | −0.551 | −0.432 | −0.214 | 0.334 | 0.465 | 0.327 | 0.447 |
| (0.167, 0.333, 0) | −0.622 | −0.545 | −0.439 | −0.215 | 0.297 | 0.495 | 0.276 | 0.489 |
| (−0.333, 0.167, 0.25) | −0.735 | −0.670 | −0.582 | −0.473 | −0.403 | −0.215 | −0.960 | −0.792 |
| (−0.167, −0.333, 0.25) | −0.623 | −0.538 | −0.436 | −0.216 | 0.318 | 0.457 | 0.293 | 0.454 |
| (0.5, 0, 0) | −0.737 | −0.666 | −0.579 | −0.465 | −0.405 | −0.217 | −0.956 | −0.759 |
| (0.5, 0, 0.25) | −0.740 | −0.680 | −0.575 | −0.465 | −0.395 | −0.218 | −0.919 | −0.800 |
| (0.167, 0.167, 0) | −0.618 | −0.536 | −0.447 | −0.219 | 0.631 | 0.828 | 1.150 | 1.190 |
| (0.5, 0, 0.5) | −0.728 | −0.685 | −0.573 | −0.469 | −0.383 | −0.219 | −0.936 | −0.831 |
| (0.333, 0.167, 0.25) | −0.617 | −0.543 | −0.440 | −0.220 | 0.309 | 0.495 | 0.303 | 0.470 |
| (0.333, 0.167, 0) | −0.612 | −0.541 | −0.442 | −0.221 | 0.296 | 0.505 | 0.277 | 0.490 |
| (0.167, 0.333, 0.25) | −0.629 | −0.539 | −0.438 | −0.221 | 0.307 | 0.488 | 0.298 | 0.471 |
| (0.167, 0.167, 0.25) | −0.626 | −0.530 | −0.445 | −0.222 | 0.633 | 0.828 | 1.159 | 1.200 |
| (−0.167, −0.167, 0.25) | −0.616 | −0.526 | −0.445 | −0.223 | 0.627 | 0.824 | 1.168 | 1.214 |
| (0.333, 0.167, 0.5) | −0.620 | −0.537 | −0.439 | −0.223 | 0.334 | 0.459 | 0.329 | 0.426 |
| (0.167, 0.333, 0.5) | −0.629 | −0.531 | −0.436 | −0.223 | 0.330 | 0.447 | 0.324 | 0.427 |
| (−0.333, −0.167, 0.25) | −0.616 | −0.535 | −0.442 | −0.224 | 0.318 | 0.470 | 0.292 | 0.456 |
| (0, 0, 0) | −0.618 | −0.528 | −0.453 | −0.225 | 0.628 | 0.831 | 1.138 | 1.178 |
| (0, 0.167, 0) | −0.617 | −0.532 | −0.448 | −0.225 | 0.289 | 0.508 | 0.277 | 0.489 |
| (0, −0.167, 0.25) | −0.620 | −0.527 | −0.443 | −0.226 | 0.309 | 0.466 | 0.293 | 0.452 |
| (0.167, 0.167, 0.5) | −0.623 | −0.520 | −0.443 | −0.226 | 0.629 | 0.824 | 1.184 | 1.227 |
| (0.167, 0, 0.25) | −0.618 | −0.527 | −0.447 | −0.227 | 0.306 | 0.484 | 0.300 | 0.458 |
| (0.167, 0, 0) | −0.612 | −0.531 | −0.450 | −0.228 | 0.288 | 0.514 | 0.278 | 0.489 |
| (0, 0, 0.25) | −0.616 | −0.519 | −0.451 | −0.229 | 0.625 | 0.827 | 1.152 | 1.193 |
| (0, 0.167, 0.25) | −0.620 | −0.522 | −0.446 | −0.233 | 0.301 | 0.486 | 0.293 | 0.461 |
| (0, 0, 0.5) | −0.615 | −0.509 | −0.448 | −0.234 | 0.622 | 0.823 | 1.177 | 1.208 |
| (0.167, 0, 0.5) | −0.620 | −0.519 | −0.444 | −0.234 | 0.331 | 0.439 | 0.323 | 0.412 |
| (0, 0.167, 0.5) | −0.623 | −0.518 | −0.440 | −0.234 | 0.330 | 0.435 | 0.320 | 0.412 |
| (−0.167, 0, 0.25) | −0.614 | −0.523 | −0.447 | −0.235 | 0.303 | 0.479 | 0.288 | 0.456 |

For the density VASP printed:

```
       N       E                     dE             d eps       ncg     rms          rms(c)
DAV:   1     0.188555421679E+05    0.18856E+05   -0.96987E+04 61215   0.963E+03
DAV:   2     0.831939671118E+04   -0.10536E+05   -0.89996E+04 48510   0.231E+03
DAV:   3     0.198330775192E+04   -0.63361E+04   -0.59405E+04 55905   0.868E+02
DAV:   4    -0.216904541282E+03   -0.22002E+04   -0.20399E+04 73320   0.739E+02
DAV:   5    -0.863936292167E+03   -0.64703E+03   -0.59920E+03 71850   0.532E+02
DAV:   6    -0.105685744342E+04   -0.19292E+03   -0.18231E+03 73500   0.290E+02    0.993E+01
DAV:   7    -0.843829681508E+03    0.21303E+03   -0.67548E+02 74730   0.200E+02    0.559E+01
DAV:   8    -0.848172227875E+03   -0.43425E+01   -0.21889E+02 74880   0.133E+02    0.438E+01
DAV:   9    -0.853998885105E+03   -0.58267E+01   -0.93072E+01 74700   0.869E+01    0.357E+01
DAV:  10    -0.855844785183E+03   -0.18459E+01   -0.43163E+01 74880   0.755E+01    0.237E+01
DAV:  11    -0.859423126907E+03   -0.35783E+01   -0.24752E+01 74340   0.376E+01    0.179E+01
DAV:  12    -0.860337783228E+03   -0.91466E+00   -0.58775E+00 74880   0.236E+01    0.125E+01
DAV:  13    -0.860251930144E+03    0.85853E-01   -0.22768E+00 74880   0.142E+01    0.505E+00
DAV:  14    -0.860279037465E+03   -0.27107E-01   -0.79459E-01 74880   0.760E+00    0.327E+00
DAV:  15    -0.860280188716E+03   -0.11513E-02   -0.29723E-01 73890   0.576E+00    0.178E+00
DAV:  16    -0.860301563770E+03   -0.21375E-01   -0.19405E-01 74535   0.323E+00    0.109E+00
DAV:  17    -0.860310250658E+03   -0.86869E-02   -0.52666E-02 74730   0.199E+00    0.674E-01
DAV:  18    -0.860311167947E+03   -0.91729E-03   -0.21239E-02 73410   0.144E+00    0.381E-01
DAV:  19    -0.860314637946E+03   -0.34700E-02   -0.96205E-03 64620   0.833E-01    0.238E-01
DAV:  20    -0.860315950676E+03   -0.13127E-02   -0.40901E-03 60315   0.517E-01    0.194E-01
DAV:  21    -0.860317402181E+03   -0.14515E-02   -0.28330E-03 45015   0.300E-01    0.164E-01
DAV:  22    -0.860318552128E+03   -0.11499E-02   -0.26200E-03 39600   0.322E-01    0.153E-01
DAV:  23    -0.860320075787E+03   -0.15237E-02   -0.49564E-03 44670   0.396E-01    0.160E-01
DAV:  24    -0.860321480393E+03   -0.14046E-02   -0.91612E-03 49170   0.402E-01    0.126E-01
DAV:  25    -0.860322350911E+03   -0.87052E-03   -0.33068E-03 41910   0.297E-01    0.103E-01
DAV:  26    -0.860323114626E+03   -0.76371E-03   -0.11854E-02 46815   0.450E-01    0.978E-02
DAV:  27    -0.860323794985E+03   -0.68036E-03   -0.41920E-03 52770   0.239E-01    0.708E-02
DAV:  28    -0.860323976021E+03   -0.18104E-03   -0.61673E-04 39045   0.168E-01    0.566E-02
DAV:  29    -0.860324145179E+03   -0.16916E-03   -0.15532E-03 36390   0.217E-01    0.419E-02
DAV:  30    -0.860324272501E+03   -0.12732E-03   -0.12187E-03 35775   0.150E-01    0.388E-02
DAV:  31    -0.860324374110E+03   -0.10161E-03   -0.70415E-04 43650   0.127E-01    0.338E-02
DAV:  32    -0.860324410463E+03   -0.36353E-04   -0.20369E-04 30000   0.112E-01    0.298E-02
DAV:  33    -0.860324442595E+03   -0.32132E-04   -0.28716E-04 32160   0.102E-01    0.236E-02
DAV:  34    -0.860324461673E+03   -0.19078E-04   -0.34430E-04 30510   0.114E-01    0.230E-02
DAV:  35    -0.860324490333E+03   -0.28660E-04   -0.17986E-04 31215   0.960E-02    0.175E-02
DAV:  36    -0.860324501601E+03   -0.11268E-04   -0.90597E-05 27660   0.103E-01
   1 F= -.86032450E+03 E0= -.86030980E+03  d E =-.293987E-01  mag=    15.8744
```

### The Fermi surface

Counting the electrons on the fine mesh at 300 K puts the Fermi level +4 meV from VASP's. The sheets are:

| Band | Share of the zone filled | States per eV and cell | Speed (10⁶ m/s) | Width (eV) |
| --- | --- | --- | --- | --- |
| 290↑ | 0.508 | 0.516 | 0.87 | 1.05 |
| 291↑ | 0.447 | 0.545 | 0.83 | 1.05 |
| 274↓ | 0.565 | 0.379 | 1.2 | 2.18 |
| 275↓ | 0.480 | 0.473 | 0.96 | 2.09 |

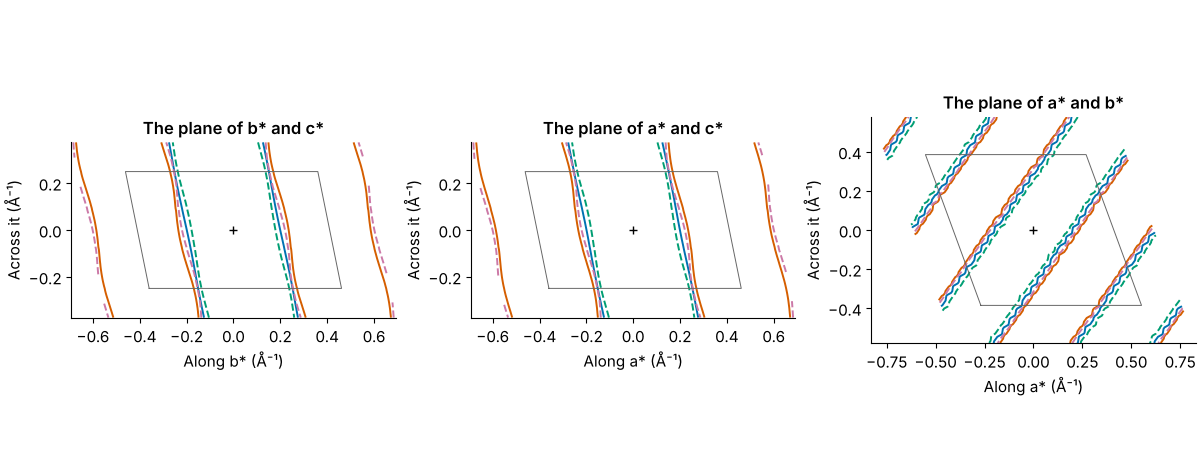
The Fermi surface of V3Sn5ClO12 (F1), cut by three planes through Γ, which the cross marks. The grey outline is one cell of the reciprocal lattice, whose a*, b* and c* lie along the Cartesian directions (0.90, −0.39, −0.20), (0.00, 0.98, −0.20) and (0.00, 0.00, 1.00). Colours tell the bands apart. Dashed lines are those of spin ↓, the minority.

### Conduction

With one time τ between collisions, σ/τ = e² ∑ vv (−∂f/∂E) over a unit volume. At 300 K, in 10¹⁹ S/(m s), it is:

```
   10.145   -15.463     0.015
  -15.463    23.655     0.003
    0.015     0.003     0.048
```

Each principal value gives a plasma energy ħ√(σ/τε₀). With one free path λ instead, σ/λ is the same sum with each term over its speed. In 10¹⁴ S/m² it is:

```
    1.052    -1.604     0.001
   -1.604     2.454     0.001
    0.001     0.001     0.005
```

4 bands cross the Fermi level, with 0.030 states per eV and atom and a root mean square speed of 0.95×10⁶ m/s. The unscreened plasma energies along the principal axes are 0.096, 0.16 and 4.1 eV. The product of the resistivity and the free path is 85×10⁻¹⁶ Ω m², the inverse of the mean σ/λ, which is for grains side by side.

| T (K) | Fermi level (meV) | States per eV and atom | σ/τ (S/(m s)) | σ/τ on the coarser mesh | S (μV/K) | S on the coarser mesh |
| --- | --- | --- | --- | --- | --- | --- |
| 300 | +4 | 0.0304 | 1.13×10²⁰ | 1.33×10²⁰ | −7.2 | −1.8 |
| 600 | +12 | 0.0335 | 1.13×10²⁰ | 1.36×10²⁰ | −13.7 | −1.0 |
| 900 | +30 | 0.0376 | 1.14×10²⁰ | 1.34×10²⁰ | −18.5 | −1.1 |

### Limits

The crystal conducts over twenty times better along (−0.55, 0.84, 0.00) than across it. A metal so nearly one-dimensional is prone to a distortion or a spin wave that a larger cell would allow. Across that axis band transport hardly applies. State F1-1, which stands for 93% of the polymorph at 300 K, was tried too and gave no values. The calculation did not end in the time allowed. The open shells' filling and moments are those in which this run settled, from one start. A lower state could change these values by far more than their error bars. A mesh twice as coarse, on the same density, changes the mean σ/τ by 18%, and a Fourier series smooths the places where bands cross. Spin–orbit coupling is left out. The time between collisions wasn't calculated, since that needs the coupling to phonons, so no resistivity is predicted. One time for all carriers often gives a metal's Seebeck coefficient the wrong sign.
